# The vibrations of LiInAgAuI6

The nominal charges in LiInAgAuI6 are Li +1, In +3, Ag +1, Au +1 and I -1. These are the harmonic vibrations of its low states, in a learned interatomic potential.

## S1, at 0.0 meV/atom

Harmonic phonons, in a supercell of 60 atoms: the mean frequency is 3.00 THz and the highest 9.65 THz.
At Γ, in THz: 0.00 0.00 0.00 0.53 0.55 0.65 0.70 0.84 0.88 0.90 0.94 1.02 1.07 1.09 1.11 1.16 1.20 1.25 1.31 1.33 1.38 1.45 1.49 1.52 1.57 1.60 1.62 1.64 1.74 1.76 1.82 1.88 2.19 2.26 2.38 2.45 2.72 2.75 2.90 2.96 3.62 3.70 4.08 4.11 4.62 4.67 5.30 5.36 5.44 5.63 5.79 5.87 6.10 6.13 7.31 8.35 8.44 8.74 9.13 9.60
At the few wave vectors tested for instability, no mode lies below 0.3i THz.
The zero-point energy is 18.6 meV/atom. The vibrational free energy is -82.3 meV/atom at 300 K and -505.9 at 900 K, with entropies of 6.28 and 9.53 k per atom.

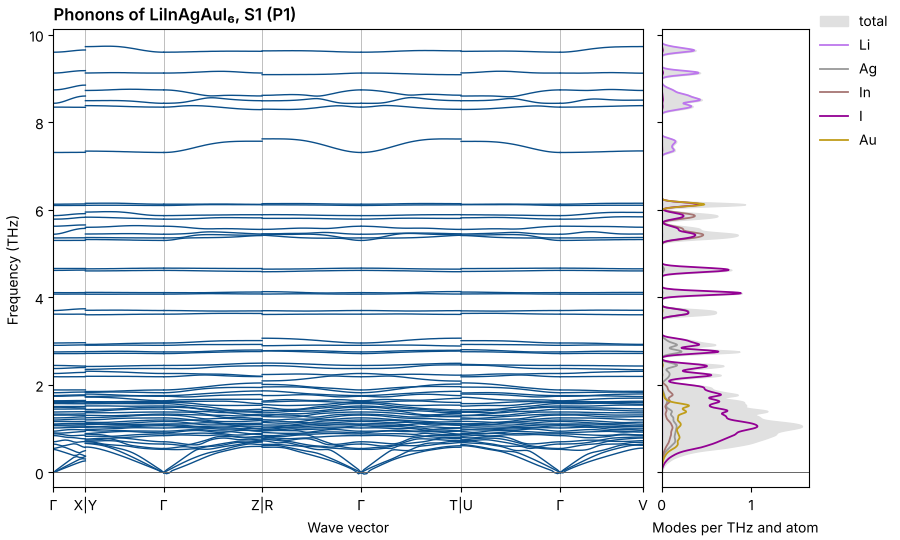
The phonon dispersion of S1, the lowest state, and its density of states by element, from finite displacements in a supercell of 640 atoms in the learned potential, with no splitting of longitudinal and transverse optical modes at Γ. No branch is imaginary by more than 0.1i THz. The top tenth of the frequency range, which ends near 9.8 THz, is 96% Li by kinetic energy, and the lowest 15% of the modes are 61% I and 18% Au.

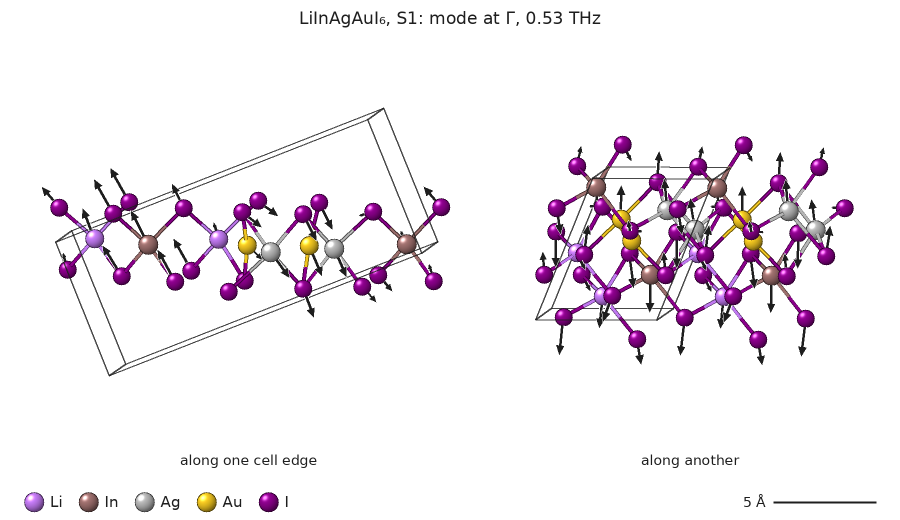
The lowest optical mode at Γ, in S1: 0.53 THz (18 cm⁻¹). By kinetic energy it is 64% I, 15% Au and 11% Ag. The arrows give the atoms' displacements, much enlarged and seen along two edges of the cell. Those under 15% of the largest are left out.

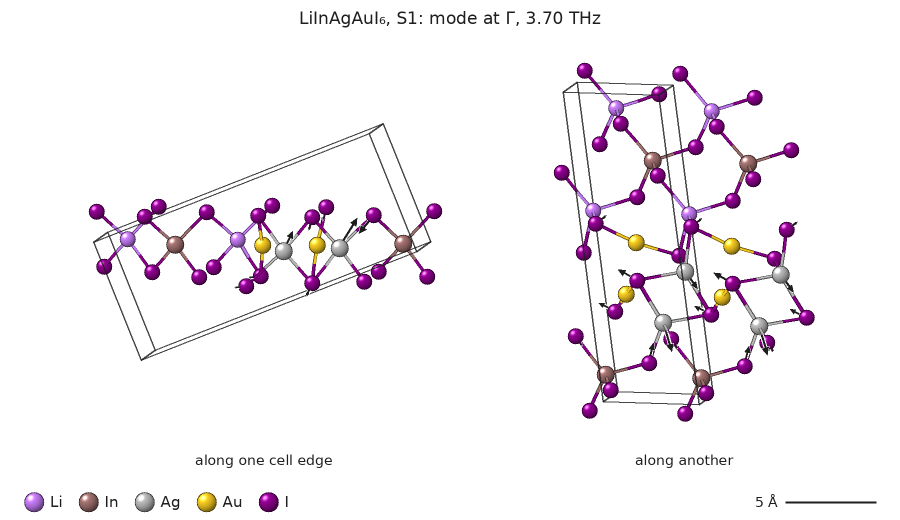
The mode at Γ in which Ag carries most of the motion, in S1: 3.70 THz (123 cm⁻¹). By kinetic energy it is 52% Ag and 47% I. The arrows give the atoms' displacements, much enlarged and seen along two edges of the cell. Those under 15% of the largest are left out.

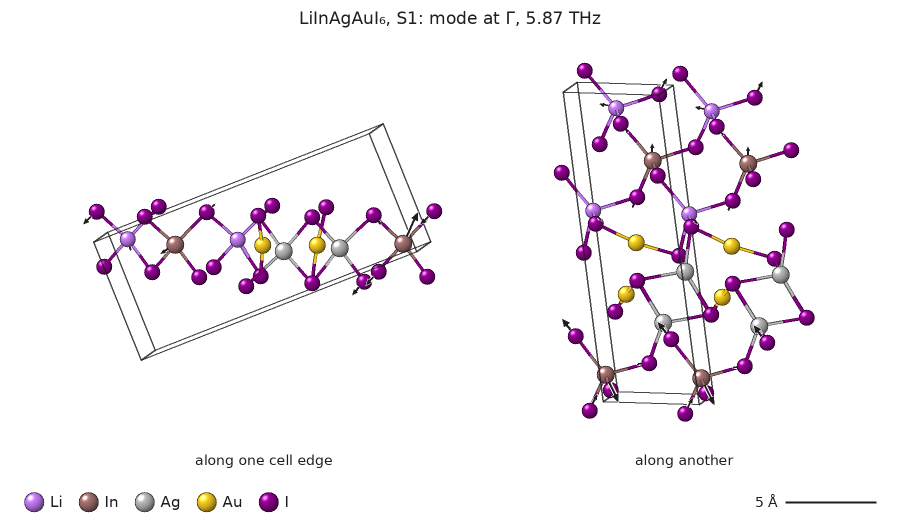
The mode at Γ in which In carries most of the motion, in S1: 5.87 THz (196 cm⁻¹). By kinetic energy it is 60% In and 39% I. The arrows give the atoms' displacements, much enlarged and seen along two edges of the cell. Those under 15% of the largest are left out.

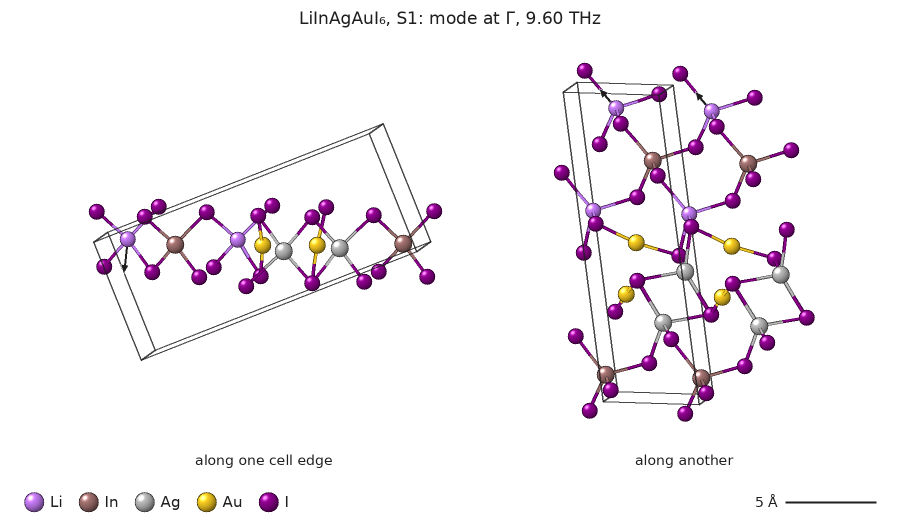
The highest mode at Γ, in S1: 9.60 THz (320 cm⁻¹). By kinetic energy it is 95% Li. The arrows give the atoms' displacements, much enlarged and seen along two edges of the cell. Those under 15% of the largest are left out.

## S49, at +1.9 meV/atom

Harmonic phonons, in a supercell of 40 atoms: the mean frequency is 3.00 THz and the highest 9.47 THz.
At Γ, in THz: 0.00 0.00 0.00 0.63 0.64 0.75 0.78 0.80 0.82 0.92 0.93 0.94 0.98 1.01 1.05 1.09 1.13 1.19 1.25 1.26 1.39 1.43 1.50 1.51 1.55 1.57 1.64 1.64 1.67 1.76 1.78 1.94 2.19 2.29 2.39 2.56 2.87 2.91 2.95 3.47 3.61 3.76 4.11 4.12 4.62 4.65 5.32 5.35 5.51 5.56 5.80 5.92 6.13 6.17 6.95 7.56 8.30 9.16 9.34 9.47
At the few wave vectors tested for instability, no mode lies below 0.3i THz.
The zero-point energy is 18.6 meV/atom. The vibrational free energy is -82.7 meV/atom at 300 K and -507.0 at 900 K, with entropies of 6.29 and 9.55 k per atom.

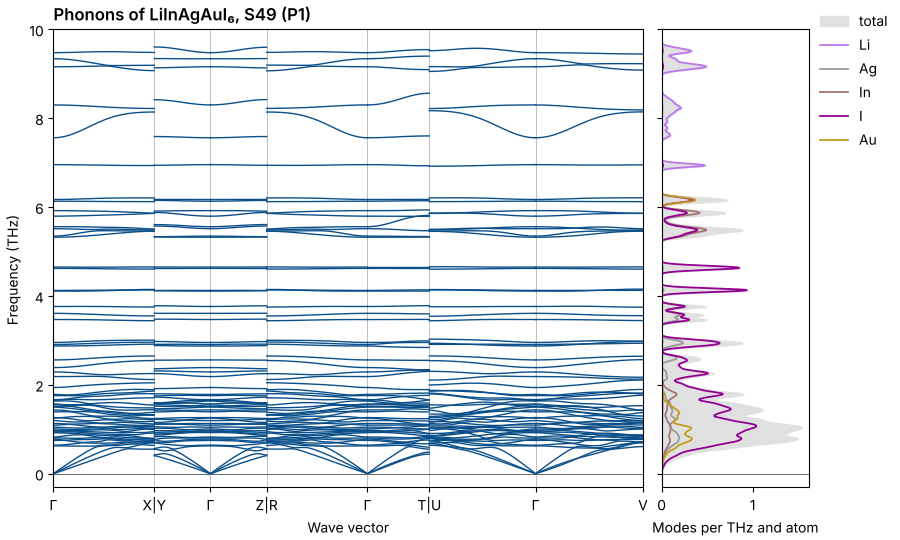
The phonon dispersion of S49, at +1.9 meV/atom, and its density of states by element, from finite displacements in a supercell of 320 atoms in the learned potential, with no splitting of longitudinal and transverse optical modes at Γ. No branch is imaginary. The top tenth of the frequency range, which ends near 9.6 THz, is 96% Li by kinetic energy, and the lowest 15% of the modes are 60% I and 20% Au.

## S51, at +2.1 meV/atom

Harmonic phonons, in a supercell of 120 atoms: the mean frequency is 3.00 THz and the highest 9.67 THz.
At the few wave vectors tested for instability, no mode lies below 0.3i THz.
The zero-point energy is 18.6 meV/atom. The vibrational free energy is -82.7 meV/atom at 300 K and -507.0 at 900 K, with entropies of 6.29 and 9.55 k per atom.

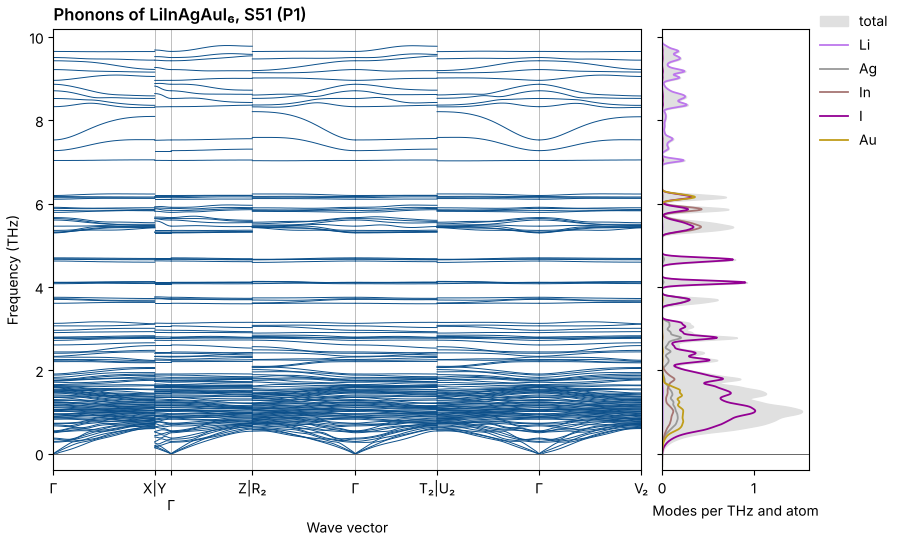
The phonon dispersion of S51, at +2.1 meV/atom, and its density of states by element, from finite displacements in a supercell of 1280 atoms in the learned potential, with no splitting of longitudinal and transverse optical modes at Γ. No branch is imaginary. The top tenth of the frequency range, which ends near 9.8 THz, is 96% Li by kinetic energy, and the lowest 15% of the modes are 60% I and 20% Au.
